# The melt: density, structure and diffusion: Si4SnPbO12, polymorph F1

The nominal charges in Si4SnPbO12 are Si +4, Sn +4, Pb +4 and O -2.

Classical molecular dynamics of the melt in a learned interatomic potential, with diffusion from mean squared displacements and viscosity from the Green–Kubo relation. A melt has no memory of a polymorph, so this holds for the composition. The box holds 324 atoms for 82 ps, so the melt cannot part into two liquids or lose a gas as a real one might, and diffusion in so small a box is somewhat too slow. The nuclei are classical, and the potential has no explicit electrons.

A box of 324 atoms was melted at 3320 K and drawn out into a cube. Copies were run at 1.05, 1.2 and 1.35 times 2040 K, from which a slab of polymorph F1 showed signs of melting beside its melt in the runs on the crystal. The melting point may lie well below that. Each settled for 12 ps and was measured for 20 ps at zero pressure, and then ran for 50 ps at its mean volume with a weak thermostat. The time step was 2 fs.

A run is left out if it swelled to over 2.5 times the volume of the crystal at rest, as when something boils off, or if its volume drifted steadily by over 6% from the first three tenths of the measured stretch to the last three. So is any run hotter than one that swelled.

| T (K) | Volume over the crystal's | Drift (%) | Kept |
| --- | --- | --- | --- |
| 2140 | 1.71 ± 0.03 | 3.4 | yes |
| 2450 | 1.74 ± 0.01 | 2.1 | yes |
| 2750 | 1.85 ± 0.04 | 5.4 | yes |

At 2140 and 2750 K the volume still changed by over 3%, so the values there are rough.

## Density and heat capacity

The enthalpy is measured from the crystal at rest, whose volume is 9.16 Å³ per atom. Errors are from five blocks, and are doubled, since a melt's blocks are correlated. The density is 1.66054 × 35.013/V, where 35.013 is the mean atomic mass.

| T set (K) | T found (K) | Enthalpy (meV/atom) | V (Å³/atom) | Density (g/cm³) |
| --- | --- | --- | --- | --- |
| 2140 | 2158 | 677.8 ± 8.7 | 15.68 ± 0.23 | 3.709 ± 0.055 |
| 2450 | 2460 | 763.9 ± 20.2 | 15.89 ± 0.13 | 3.658 ± 0.030 |
| 2750 | 2718 | 861.8 ± 14.9 | 16.91 ± 0.35 | 3.439 ± 0.071 |

A melt that is still settling, or boiling, shows a drift. These are successive tenths of each measured stretch, as the enthalpy and V.

| Tenth | 2140 K | 2450 K | 2750 K |
| --- | --- | --- | --- |
| 1 | 680.2, 15.32 | 769.0, 15.67 | 891.9, 16.49 |
| 2 | 678.8, 15.39 | 747.0, 15.79 | 865.7, 16.47 |
| 3 | 691.3, 15.62 | 778.9, 15.81 | 871.8, 16.51 |
| 4 | 689.0, 15.65 | 778.1, 15.87 | 849.5, 16.70 |
| 5 | 688.3, 15.66 | 788.7, 15.75 | 860.7, 16.82 |
| 6 | 654.4, 15.66 | 762.0, 15.90 | 828.1, 17.06 |
| 7 | 663.3, 15.56 | 782.7, 15.86 | 849.8, 16.90 |
| 8 | 667.1, 15.76 | 778.9, 16.04 | 843.5, 17.19 |
| 9 | 687.0, 15.97 | 740.8, 16.10 | 880.6, 17.46 |
| 10 | 678.3, 16.18 | 712.7, 16.13 | 876.5, 17.47 |

A straight line's slope is Σ (T − T̄) y / Σ (T − T̄)², with the temperatures found, and its error is from the points' errors or their scatter, whichever is larger. With y = ln V the expansion is 20.78/157123 = 132 ± 56 × 10⁻⁶/K, and with y the enthalpy the heat capacity is 51445/157123 = 0.3274 meV/K per atom, or 3.80 ± 0.35 k.

## Structure

g(r) is the density of one element's atoms at a distance r from another's, over their mean density. It was gathered in steps of 0.05 Å, and is printed in steps of 0.1 Å from the first that isn't empty.

At 2140 K:

| r (Å) | O–O | O–Si | O–Sn | O–Pb | Si–Si | Si–Sn | Si–Pb | Sn–Sn | Sn–Pb | Pb–Pb |
| --- | --- | --- | --- | --- | --- | --- | --- | --- | --- | --- |
| 1.15 | 0.40 | 0 | 0 | 0 | 0 | 0 | 0 | 0 | 0 | 0 |
| 1.25 | 0.65 | 0 | 0 | 0 | 0 | 0 | 0 | 0 | 0 | 0 |
| 1.35 | 0 | 0.01 | 0 | 0 | 0 | 0 | 0 | 0 | 0 | 0 |
| 1.45 | 0 | 1.01 | 0 | 0 | 0 | 0 | 0 | 0 | 0 | 0 |
| 1.55 | 0 | 8.61 | 0 | 0 | 0 | 0 | 0 | 0 | 0 | 0 |
| 1.65 | 0 | 11.84 | 0.01 | 0 | 0 | 0 | 0 | 0 | 0 | 0 |
| 1.75 | 0 | 4.94 | 0.54 | 0 | 0 | 0 | 0 | 0 | 0 | 0 |
| 1.85 | 0 | 1.11 | 3.87 | 0.03 | 0 | 0 | 0 | 0 | 0 | 0 |
| 1.95 | 0 | 0.20 | 6.71 | 0.36 | 0 | 0 | 0 | 0 | 0 | 0 |
| 2.05 | 0.01 | 0.04 | 5.32 | 1.07 | 0 | 0 | 0 | 0 | 0 | 0 |
| 2.15 | 0.05 | 0.02 | 2.75 | 1.59 | 0 | 0 | 0 | 0 | 0 | 0 |
| 2.25 | 0.24 | 0.01 | 1.29 | 1.62 | 0 | 0 | 0 | 0 | 0 | 0 |
| 2.35 | 0.74 | 0.01 | 0.64 | 1.47 | 0.01 | 0 | 0 | 0 | 0 | 0 |
| 2.45 | 1.58 | 0.03 | 0.38 | 1.23 | 0.03 | 0.01 | 0 | 0 | 0 | 0 |
| 2.55 | 2.38 | 0.04 | 0.27 | 1.09 | 0.11 | 0.03 | 0.01 | 0 | 0 | 0 |
| 2.65 | 2.77 | 0.07 | 0.25 | 1.08 | 0.41 | 0.24 | 0.03 | 0 | 0 | 0 |
| 2.75 | 2.53 | 0.11 | 0.25 | 1.07 | 1.16 | 0.44 | 0.08 | 0.05 | 0 | 0 |
| 2.85 | 1.90 | 0.20 | 0.26 | 0.93 | 2.18 | 0.77 | 0.23 | 0.17 | 0.02 | 0.02 |
| 2.95 | 1.38 | 0.30 | 0.29 | 0.92 | 3.24 | 1.39 | 0.44 | 0.39 | 0.08 | 0.02 |
| 3.05 | 1.02 | 0.42 | 0.38 | 0.90 | 3.86 | 2.16 | 0.83 | 0.88 | 0.27 | 0.36 |
| 3.15 | 0.85 | 0.58 | 0.45 | 0.88 | 3.23 | 2.87 | 1.11 | 1.05 | 0.49 | 0.42 |
| 3.25 | 0.80 | 0.72 | 0.57 | 0.87 | 1.76 | 3.27 | 1.59 | 1.29 | 0.75 | 0.43 |
| 3.35 | 0.74 | 0.87 | 0.66 | 0.90 | 0.71 | 3.42 | 1.77 | 1.39 | 1.61 | 0.69 |
| 3.45 | 0.72 | 1.00 | 0.79 | 0.85 | 0.21 | 2.70 | 1.99 | 1.76 | 1.99 | 0.85 |
| 3.55 | 0.71 | 1.08 | 0.83 | 0.86 | 0.12 | 1.84 | 1.94 | 1.61 | 1.69 | 1.12 |
| 3.65 | 0.71 | 1.21 | 0.97 | 0.90 | 0.13 | 1.05 | 1.74 | 1.42 | 2.35 | 1.11 |
| 3.75 | 0.72 | 1.34 | 1.08 | 0.98 | 0.17 | 0.61 | 1.79 | 1.31 | 2.03 | 1.14 |
| 3.85 | 0.71 | 1.48 | 1.14 | 0.96 | 0.28 | 0.47 | 1.52 | 1.11 | 2.01 | 1.37 |
| 3.95 | 0.74 | 1.62 | 1.17 | 0.91 | 0.40 | 0.47 | 1.41 | 1.14 | 1.93 | 1.70 |
| 4.05 | 0.76 | 1.67 | 1.24 | 1.01 | 0.50 | 0.52 | 1.31 | 0.78 | 1.70 | 1.52 |
| 4.15 | 0.79 | 1.60 | 1.33 | 1.02 | 0.62 | 0.52 | 1.16 | 0.68 | 1.62 | 1.46 |
| 4.25 | 0.83 | 1.46 | 1.46 | 1.08 | 0.70 | 0.60 | 1.17 | 0.64 | 1.48 | 1.33 |
| 4.35 | 0.89 | 1.25 | 1.54 | 1.09 | 0.81 | 0.79 | 1.06 | 0.71 | 1.25 | 1.32 |
| 4.45 | 0.94 | 1.04 | 1.51 | 1.19 | 0.95 | 0.78 | 1.01 | 0.71 | 1.20 | 1.09 |
| 4.55 | 1.00 | 0.88 | 1.40 | 1.21 | 0.99 | 0.86 | 0.96 | 0.81 | 1.02 | 1.09 |
| 4.65 | 1.10 | 0.82 | 1.25 | 1.19 | 1.12 | 0.87 | 0.94 | 0.70 | 1.05 | 1.18 |
| 4.75 | 1.15 | 0.76 | 1.08 | 1.21 | 1.16 | 0.88 | 0.92 | 0.65 | 0.90 | 1.27 |
| 4.85 | 1.21 | 0.75 | 0.94 | 1.19 | 1.21 | 0.94 | 1.01 | 0.80 | 0.82 | 1.07 |
| 4.95 | 1.24 | 0.75 | 0.83 | 1.17 | 1.24 | 0.92 | 0.93 | 0.84 | 0.81 | 0.80 |
| 5.05 | 1.26 | 0.76 | 0.79 | 1.09 | 1.24 | 0.93 | 0.94 | 1.05 | 0.75 | 0.68 |
| 5.15 | 1.25 | 0.79 | 0.76 | 1.06 | 1.23 | 1.04 | 0.95 | 0.96 | 0.76 | 0.71 |
| 5.25 | 1.19 | 0.81 | 0.78 | 1.06 | 1.22 | 1.02 | 0.98 | 1.05 | 0.67 | 0.70 |
| 5.35 | 1.13 | 0.84 | 0.78 | 0.97 | 1.20 | 1.07 | 1.00 | 1.12 | 0.68 | 0.77 |
| 5.45 | 1.06 | 0.87 | 0.81 | 0.99 | 1.18 | 1.11 | 1.00 | 1.16 | 0.72 | 0.70 |
| 5.55 | 1.00 | 0.92 | 0.86 | 0.97 | 1.13 | 1.12 | 0.98 | 1.28 | 0.65 | 0.70 |
| 5.65 | 0.95 | 0.96 | 0.88 | 0.93 | 1.03 | 1.16 | 1.05 | 1.18 | 0.75 | 0.67 |
| 5.75 | 0.92 | 0.99 | 0.90 | 0.93 | 0.99 | 1.18 | 1.08 | 1.18 | 0.77 | 0.67 |
| 5.85 | 0.89 | 1.01 | 0.91 | 0.90 | 0.89 | 1.18 | 1.09 | 1.20 | 0.84 | 0.69 |
| 5.95 | 0.87 | 1.06 | 0.95 | 0.95 | 0.82 | 1.14 | 1.08 | 1.23 | 0.84 | 0.83 |

At 2450 K:

| r (Å) | O–O | O–Si | O–Sn | O–Pb | Si–Si | Si–Sn | Si–Pb | Sn–Sn | Sn–Pb | Pb–Pb |
| --- | --- | --- | --- | --- | --- | --- | --- | --- | --- | --- |
| 1.15 | 0.40 | 0 | 0 | 0 | 0 | 0 | 0 | 0 | 0 | 0 |
| 1.25 | 0.59 | 0 | 0 | 0 | 0 | 0 | 0 | 0 | 0 | 0 |
| 1.35 | 0.06 | 0.01 | 0 | 0 | 0 | 0 | 0 | 0 | 0 | 0 |
| 1.45 | 0 | 1.20 | 0 | 0 | 0 | 0 | 0 | 0 | 0 | 0 |
| 1.55 | 0 | 8.40 | 0 | 0 | 0 | 0 | 0 | 0 | 0 | 0 |
| 1.65 | 0 | 11.13 | 0.02 | 0 | 0 | 0 | 0 | 0 | 0 | 0 |
| 1.75 | 0 | 5.42 | 0.67 | 0 | 0 | 0 | 0 | 0 | 0 | 0 |
| 1.85 | 0 | 1.40 | 3.98 | 0.07 | 0 | 0 | 0 | 0 | 0 | 0 |
| 1.95 | 0 | 0.32 | 6.40 | 0.39 | 0 | 0 | 0 | 0 | 0 | 0 |
| 2.05 | 0.01 | 0.08 | 5.21 | 1.05 | 0 | 0 | 0 | 0 | 0 | 0 |
| 2.15 | 0.07 | 0.02 | 2.76 | 1.65 | 0 | 0 | 0 | 0 | 0 | 0 |
| 2.25 | 0.27 | 0.02 | 1.33 | 1.67 | 0.02 | 0 | 0 | 0 | 0 | 0 |
| 2.35 | 0.79 | 0.02 | 0.73 | 1.45 | 0.04 | 0 | 0 | 0 | 0 | 0 |
| 2.45 | 1.57 | 0.02 | 0.41 | 1.26 | 0.04 | 0 | 0 | 0 | 0 | 0 |
| 2.55 | 2.33 | 0.05 | 0.30 | 1.10 | 0.15 | 0.07 | 0 | 0 | 0 | 0 |
| 2.65 | 2.66 | 0.07 | 0.23 | 1.01 | 0.44 | 0.20 | 0.02 | 0.03 | 0.01 | 0 |
| 2.75 | 2.47 | 0.11 | 0.25 | 0.93 | 1.25 | 0.44 | 0.09 | 0.05 | 0 | 0.08 |
| 2.85 | 1.97 | 0.19 | 0.30 | 0.92 | 2.32 | 0.68 | 0.27 | 0.17 | 0.05 | 0.07 |
| 2.95 | 1.41 | 0.31 | 0.34 | 0.89 | 3.22 | 1.18 | 0.50 | 0.35 | 0.13 | 0.09 |
| 3.05 | 1.05 | 0.42 | 0.32 | 0.91 | 3.72 | 1.66 | 0.81 | 0.48 | 0.31 | 0.24 |
| 3.15 | 0.86 | 0.59 | 0.42 | 0.88 | 3.12 | 2.58 | 1.10 | 1.10 | 0.54 | 0.39 |
| 3.25 | 0.79 | 0.73 | 0.48 | 0.91 | 1.82 | 3.20 | 1.55 | 1.30 | 0.97 | 0.50 |
| 3.35 | 0.73 | 0.86 | 0.57 | 0.87 | 0.85 | 3.40 | 1.71 | 1.56 | 1.34 | 0.76 |
| 3.45 | 0.73 | 0.97 | 0.71 | 0.91 | 0.29 | 2.76 | 1.91 | 1.97 | 1.46 | 0.83 |
| 3.55 | 0.71 | 1.11 | 0.84 | 0.88 | 0.14 | 1.90 | 1.99 | 1.76 | 1.60 | 1.16 |
| 3.65 | 0.69 | 1.21 | 0.84 | 0.89 | 0.17 | 1.16 | 1.85 | 1.89 | 1.77 | 1.31 |
| 3.75 | 0.70 | 1.33 | 1.00 | 0.95 | 0.22 | 0.66 | 1.58 | 1.58 | 1.86 | 1.47 |
| 3.85 | 0.73 | 1.47 | 1.11 | 0.97 | 0.34 | 0.51 | 1.56 | 1.23 | 1.90 | 1.61 |
| 3.95 | 0.75 | 1.60 | 1.22 | 0.95 | 0.44 | 0.43 | 1.34 | 1.03 | 1.82 | 1.44 |
| 4.05 | 0.76 | 1.67 | 1.26 | 0.98 | 0.58 | 0.48 | 1.20 | 0.89 | 1.65 | 1.62 |
| 4.15 | 0.79 | 1.61 | 1.33 | 1.05 | 0.71 | 0.50 | 1.16 | 0.73 | 1.48 | 1.42 |
| 4.25 | 0.83 | 1.46 | 1.41 | 1.10 | 0.82 | 0.57 | 1.08 | 0.87 | 1.28 | 1.45 |
| 4.35 | 0.89 | 1.27 | 1.53 | 1.12 | 0.91 | 0.68 | 1.10 | 0.74 | 1.14 | 1.14 |
| 4.45 | 0.93 | 1.06 | 1.52 | 1.12 | 0.97 | 0.68 | 0.99 | 0.81 | 1.16 | 1.05 |
| 4.55 | 1.00 | 0.89 | 1.41 | 1.15 | 1.02 | 0.75 | 0.98 | 0.79 | 1.15 | 0.96 |
| 4.65 | 1.07 | 0.79 | 1.26 | 1.24 | 1.04 | 0.81 | 0.89 | 0.83 | 1.01 | 1.02 |
| 4.75 | 1.14 | 0.75 | 1.11 | 1.20 | 1.07 | 0.82 | 0.92 | 0.92 | 0.91 | 0.90 |
| 4.85 | 1.19 | 0.73 | 0.93 | 1.18 | 1.10 | 0.93 | 0.86 | 0.90 | 0.90 | 0.76 |
| 4.95 | 1.24 | 0.74 | 0.84 | 1.13 | 1.21 | 0.96 | 0.92 | 0.82 | 0.84 | 0.80 |
| 5.05 | 1.26 | 0.74 | 0.80 | 1.11 | 1.15 | 1.07 | 0.90 | 0.83 | 0.80 | 0.62 |
| 5.15 | 1.23 | 0.77 | 0.76 | 1.07 | 1.19 | 1.11 | 0.92 | 1.18 | 0.82 | 0.76 |
| 5.25 | 1.17 | 0.79 | 0.77 | 1.05 | 1.17 | 1.04 | 0.96 | 1.15 | 0.93 | 0.73 |
| 5.35 | 1.12 | 0.83 | 0.80 | 0.97 | 1.18 | 1.09 | 1.01 | 0.95 | 0.87 | 0.52 |
| 5.45 | 1.07 | 0.88 | 0.79 | 1.00 | 1.11 | 1.03 | 1.00 | 1.02 | 0.90 | 0.65 |
| 5.55 | 1.00 | 0.91 | 0.81 | 0.96 | 1.13 | 1.17 | 0.98 | 0.94 | 0.81 | 0.76 |
| 5.65 | 0.96 | 0.95 | 0.86 | 0.93 | 1.05 | 1.18 | 1.03 | 1.08 | 0.86 | 0.75 |
| 5.75 | 0.93 | 1.01 | 0.86 | 0.93 | 1.00 | 1.15 | 1.11 | 1.06 | 0.86 | 0.69 |
| 5.85 | 0.90 | 1.03 | 0.91 | 0.97 | 0.93 | 1.19 | 1.12 | 1.18 | 0.97 | 0.65 |
| 5.95 | 0.89 | 1.06 | 0.97 | 0.95 | 0.86 | 1.12 | 1.11 | 1.27 | 0.95 | 0.69 |

At 2750 K:

| r (Å) | O–O | O–Si | O–Sn | O–Pb | Si–Si | Si–Sn | Si–Pb | Sn–Sn | Sn–Pb | Pb–Pb |
| --- | --- | --- | --- | --- | --- | --- | --- | --- | --- | --- |
| 1.05 | 0.02 | 0 | 0 | 0 | 0 | 0 | 0 | 0 | 0 | 0 |
| 1.15 | 0.42 | 0 | 0 | 0 | 0 | 0 | 0 | 0 | 0 | 0 |
| 1.25 | 0.53 | 0 | 0 | 0 | 0 | 0 | 0 | 0 | 0 | 0 |
| 1.35 | 0.12 | 0.02 | 0 | 0 | 0 | 0 | 0 | 0 | 0 | 0 |
| 1.45 | 0.03 | 1.44 | 0 | 0 | 0 | 0 | 0 | 0 | 0 | 0 |
| 1.55 | 0.01 | 8.62 | 0 | 0 | 0 | 0 | 0 | 0 | 0 | 0 |
| 1.65 | 0 | 11.12 | 0.03 | 0 | 0 | 0 | 0 | 0 | 0 | 0 |
| 1.75 | 0 | 5.82 | 0.83 | 0.01 | 0 | 0 | 0 | 0 | 0 | 0 |
| 1.85 | 0 | 1.82 | 4.19 | 0.09 | 0 | 0 | 0 | 0 | 0 | 0 |
| 1.95 | 0.01 | 0.49 | 6.36 | 0.54 | 0 | 0 | 0 | 0 | 0 | 0 |
| 2.05 | 0.02 | 0.12 | 5.13 | 1.21 | 0 | 0 | 0 | 0 | 0 | 0 |
| 2.15 | 0.10 | 0.05 | 2.84 | 1.53 | 0.01 | 0 | 0 | 0 | 0 | 0 |
| 2.25 | 0.36 | 0.03 | 1.39 | 1.67 | 0.02 | 0 | 0 | 0 | 0 | 0 |
| 2.35 | 0.86 | 0.03 | 0.73 | 1.48 | 0.07 | 0 | 0 | 0 | 0 | 0 |
| 2.45 | 1.60 | 0.03 | 0.42 | 1.27 | 0.08 | 0.03 | 0 | 0 | 0 | 0 |
| 2.55 | 2.29 | 0.05 | 0.31 | 1.08 | 0.22 | 0.21 | 0.01 | 0 | 0 | 0 |
| 2.65 | 2.63 | 0.09 | 0.28 | 1.05 | 0.56 | 0.37 | 0.05 | 0 | 0 | 0 |
| 2.75 | 2.47 | 0.14 | 0.26 | 1.00 | 1.34 | 0.58 | 0.17 | 0 | 0.07 | 0 |
| 2.85 | 1.99 | 0.22 | 0.33 | 0.87 | 2.33 | 0.92 | 0.31 | 0.18 | 0.05 | 0.05 |
| 2.95 | 1.49 | 0.30 | 0.33 | 0.87 | 3.12 | 1.45 | 0.60 | 0.47 | 0.12 | 0.10 |
| 3.05 | 1.10 | 0.42 | 0.39 | 0.84 | 3.59 | 2.04 | 0.87 | 0.86 | 0.27 | 0.19 |
| 3.15 | 0.89 | 0.58 | 0.49 | 0.89 | 3.16 | 2.57 | 1.26 | 1.52 | 0.53 | 0.28 |
| 3.25 | 0.79 | 0.71 | 0.54 | 0.92 | 2.06 | 3.00 | 1.45 | 1.43 | 0.85 | 0.51 |
| 3.35 | 0.73 | 0.86 | 0.63 | 0.88 | 1.06 | 3.07 | 1.65 | 1.65 | 1.04 | 0.73 |
| 3.45 | 0.73 | 0.96 | 0.74 | 0.85 | 0.39 | 2.53 | 1.88 | 1.74 | 1.47 | 0.58 |
| 3.55 | 0.72 | 1.10 | 0.83 | 0.88 | 0.20 | 1.76 | 1.98 | 1.79 | 1.38 | 1.17 |
| 3.65 | 0.69 | 1.20 | 0.91 | 0.88 | 0.17 | 1.16 | 1.85 | 1.70 | 1.55 | 1.47 |
| 3.75 | 0.72 | 1.33 | 0.97 | 0.92 | 0.24 | 0.74 | 1.66 | 1.30 | 1.68 | 1.41 |
| 3.85 | 0.71 | 1.45 | 1.11 | 0.91 | 0.31 | 0.52 | 1.46 | 0.94 | 1.66 | 1.51 |
| 3.95 | 0.74 | 1.60 | 1.18 | 1.03 | 0.41 | 0.49 | 1.38 | 0.68 | 1.52 | 1.59 |
| 4.05 | 0.76 | 1.63 | 1.26 | 0.99 | 0.54 | 0.55 | 1.24 | 0.67 | 1.65 | 1.61 |
| 4.15 | 0.79 | 1.60 | 1.33 | 1.04 | 0.67 | 0.60 | 1.10 | 0.50 | 1.51 | 1.64 |
| 4.25 | 0.83 | 1.48 | 1.37 | 1.06 | 0.82 | 0.66 | 1.17 | 0.56 | 1.63 | 1.43 |
| 4.35 | 0.88 | 1.30 | 1.46 | 1.12 | 0.81 | 0.68 | 0.99 | 0.40 | 1.24 | 1.47 |
| 4.45 | 0.94 | 1.08 | 1.45 | 1.16 | 0.95 | 0.78 | 1.02 | 0.48 | 1.25 | 1.32 |
| 4.55 | 1.02 | 0.96 | 1.38 | 1.20 | 1.04 | 0.88 | 0.94 | 0.44 | 1.21 | 1.23 |
| 4.65 | 1.07 | 0.83 | 1.20 | 1.16 | 1.07 | 0.87 | 0.97 | 0.64 | 0.95 | 1.26 |
| 4.75 | 1.14 | 0.78 | 1.08 | 1.19 | 1.16 | 0.88 | 0.93 | 0.59 | 1.03 | 1.37 |
| 4.85 | 1.19 | 0.76 | 0.97 | 1.17 | 1.26 | 0.98 | 0.94 | 0.63 | 1.08 | 1.01 |
| 4.95 | 1.24 | 0.76 | 0.88 | 1.13 | 1.26 | 1.01 | 0.92 | 0.70 | 0.82 | 1.05 |
| 5.05 | 1.22 | 0.77 | 0.81 | 1.13 | 1.27 | 1.03 | 0.87 | 0.67 | 0.83 | 0.95 |
| 5.15 | 1.20 | 0.79 | 0.77 | 1.06 | 1.28 | 1.02 | 0.94 | 0.95 | 0.88 | 0.85 |
| 5.25 | 1.18 | 0.83 | 0.81 | 1.01 | 1.34 | 1.11 | 0.95 | 0.84 | 0.84 | 0.89 |
| 5.35 | 1.14 | 0.83 | 0.80 | 1.02 | 1.23 | 1.16 | 1.00 | 0.87 | 0.82 | 0.83 |
| 5.45 | 1.08 | 0.88 | 0.78 | 0.96 | 1.18 | 1.15 | 0.98 | 1.15 | 0.90 | 0.73 |
| 5.55 | 1.01 | 0.92 | 0.86 | 0.94 | 1.17 | 1.13 | 0.92 | 1.08 | 0.97 | 0.82 |
| 5.65 | 0.98 | 0.95 | 0.89 | 0.93 | 1.07 | 1.16 | 0.99 | 1.13 | 0.90 | 0.77 |
| 5.75 | 0.94 | 1.00 | 0.90 | 0.92 | 1.01 | 1.08 | 1.02 | 1.05 | 0.86 | 0.80 |
| 5.85 | 0.91 | 1.02 | 0.93 | 0.94 | 0.94 | 1.15 | 1.05 | 1.05 | 0.84 | 0.77 |
| 5.95 | 0.90 | 1.06 | 0.96 | 0.92 | 0.83 | 1.10 | 1.10 | 1.09 | 0.96 | 0.73 |

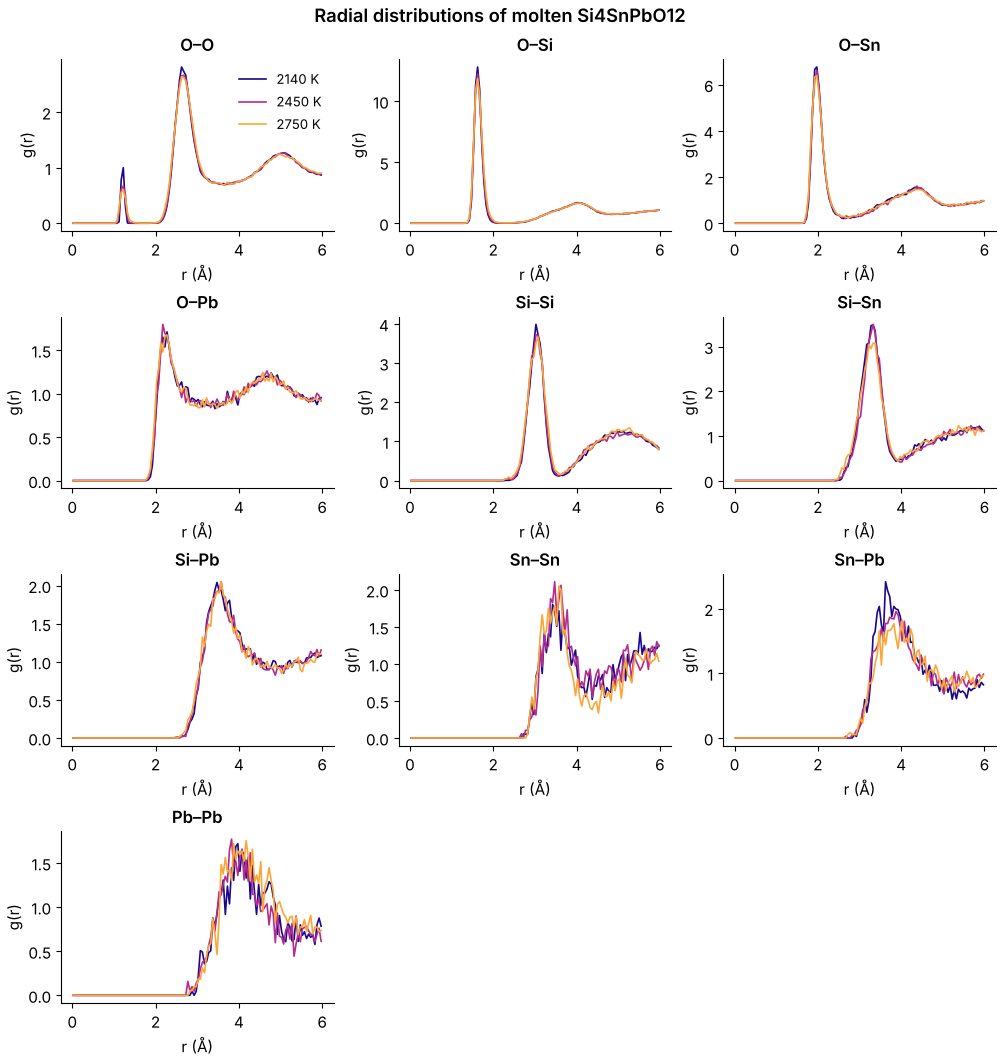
The radial distribution of each pair of elements in molten Si4SnPbO12, at 2140, 2450 and 2750 K.

The number of neighbours is the integral of 4πr²ρ g(r) out to the minimum after the first peak, on the finer steps. A peak under 0.8 doesn't count, and a pair is left out unless g(r), smoothed, then falls to under 1 and under 0.6 of the peak within the range gathered.

| T (K) | Pair | Peak (Å) | Height | Minimum (Å) | Of the second round the first | Of the first round the second |
| --- | --- | --- | --- | --- | --- | --- |
| 2140 | O–O | 2.62 | 2.8 | 3.65 | 8.28 | 8.28 |
| 2450 | O–O | 2.68 | 2.7 | 3.70 | 8.41 | 8.41 |
| 2750 | O–O | 2.62 | 2.6 | 3.65 | 7.80 | 7.80 |
| 2140 | O–Si | 1.62 | 12.8 | 2.30 | 1.34 | 4.01 |
| 2450 | O–Si | 1.62 | 12.2 | 2.35 | 1.34 | 4.01 |
| 2750 | O–Si | 1.62 | 11.9 | 2.35 | 1.34 | 4.01 |
| 2140 | O–Sn | 1.98 | 6.8 | 2.65 | 0.40 | 4.83 |
| 2450 | O–Sn | 1.98 | 6.6 | 2.70 | 0.40 | 4.82 |
| 2750 | O–Sn | 1.98 | 6.4 | 2.75 | 0.39 | 4.68 |
| 2140 | O–Pb | 2.27 | 1.7 | 3.50 | 0.54 | 6.51 |
| 2450 | O–Pb | 2.18 | 1.8 | 3.35 | 0.46 | 5.57 |
| 2750 | O–Pb | 2.27 | 1.7 | 3.05 | 0.33 | 3.93 |
| 2140 | Si–Si | 3.03 | 4.0 | 3.60 | 2.80 | 2.80 |
| 2450 | Si–Si | 3.03 | 3.7 | 3.60 | 2.82 | 2.82 |
| 2750 | Si–Si | 3.08 | 3.7 | 3.65 | 2.80 | 2.80 |
| 2140 | Si–Sn | 3.33 | 3.5 | 3.95 | 1.04 | 4.16 |
| 2450 | Si–Sn | 3.33 | 3.5 | 4.00 | 1.01 | 4.04 |
| 2750 | Si–Sn | 3.38 | 3.1 | 3.95 | 0.94 | 3.77 |
| 2140 | Si–Pb | 3.48 | 2.0 | 4.75 | 1.58 | 6.34 |
| 2450 | Si–Pb | 3.58 | 2.1 | 4.90 | 1.67 | 6.68 |
| 2750 | Si–Pb | 3.58 | 2.1 | 5.05 | 1.73 | 6.91 |
| 2140 | Sn–Sn | 3.43 | 1.8 | 4.75 | 1.20 | 1.20 |
| 2450 | Sn–Sn | 3.48 | 2.1 | 4.40 | 1.04 | 1.04 |
| 2750 | Sn–Sn | 3.58 | 2.1 | 4.45 | 0.88 | 0.88 |
| 2140 | Sn–Pb | 3.62 | 2.4 | 5.35 | 2.22 | 2.22 |
| 2450 | Sn–Pb | 3.88 | 2.0 | 5.05 | 1.83 | 1.83 |
| 2750 | Sn–Pb | 3.83 | 1.8 | 5.35 | 1.99 | 1.99 |
| 2140 | Pb–Pb | 3.98 | 1.7 | 5.75 | 2.30 | 2.30 |
| 2450 | Pb–Pb | 3.83 | 1.8 | 5.35 | 1.81 | 1.81 |

The same integral, out to about a covalent bond's length, shows bonds between elements that were given negative nominal charges, which those charges don't allow for. The crystal's are counted for as many atoms. All runs began from one melt, so any beyond the crystal's may have formed while that was made.

| T (K) | Pair | Within (Å) | Bonds in the box |
| --- | --- | --- | --- |
| crystal at rest | O–O | 1.70 | 0.0 |
| 2140 | O–O | 1.70 | 9.0 |
| 2450 | O–O | 1.70 | 9.0 |
| 2750 | O–O | 1.70 | 9.1 |

## Diffusion

The mean squared displacement of O, in Å²:

| Time (ps) | 2140 K | 2450 K | 2750 K |
| --- | --- | --- | --- |
| 0.1 | 0.60 | 0.68 | 0.80 |
| 0.2 | 0.94 | 1.07 | 1.33 |
| 0.3 | 1.11 | 1.28 | 1.69 |
| 0.4 | 1.22 | 1.42 | 1.96 |
| 0.7 | 1.43 | 1.68 | 2.53 |
| 1.2 | 1.67 | 1.99 | 3.18 |
| 1.9 | 1.97 | 2.38 | 3.97 |
| 3.1 | 2.39 | 2.92 | 5.06 |
| 5.0 | 3.11 | 3.72 | 6.43 |
| 7.5 | 3.76 | 4.52 | 8.21 |
| 10.0 | 4.44 | 5.14 | 9.92 |
| 12.5 | 4.80 | 5.90 | 11.22 |
| 15.0 | 5.10 | 7.00 | 12.52 |
| 17.5 | 5.40 | 7.89 | 14.39 |
| 20.0 | 5.99 | 8.61 | 15.88 |

The mean squared displacement of Si, in Å²:

| Time (ps) | 2140 K | 2450 K | 2750 K |
| --- | --- | --- | --- |
| 0.1 | 0.22 | 0.26 | 0.31 |
| 0.2 | 0.35 | 0.40 | 0.50 |
| 0.3 | 0.40 | 0.47 | 0.61 |
| 0.4 | 0.42 | 0.51 | 0.67 |
| 0.7 | 0.44 | 0.54 | 0.77 |
| 1.2 | 0.47 | 0.60 | 0.87 |
| 1.9 | 0.52 | 0.69 | 1.04 |
| 3.1 | 0.58 | 0.82 | 1.28 |
| 5.0 | 0.67 | 0.96 | 1.65 |
| 7.5 | 0.74 | 1.14 | 2.14 |
| 10.0 | 0.82 | 1.28 | 2.59 |
| 12.5 | 0.87 | 1.40 | 2.90 |
| 15.0 | 0.96 | 1.53 | 3.16 |
| 17.5 | 1.10 | 1.72 | 3.58 |
| 20.0 | 1.22 | 1.85 | 3.83 |

The mean squared displacement of Sn, in Å²:

| Time (ps) | 2140 K | 2450 K | 2750 K |
| --- | --- | --- | --- |
| 0.1 | 0.22 | 0.25 | 0.31 |
| 0.2 | 0.40 | 0.47 | 0.61 |
| 0.3 | 0.47 | 0.57 | 0.76 |
| 0.4 | 0.50 | 0.61 | 0.84 |
| 0.7 | 0.53 | 0.68 | 1.00 |
| 1.2 | 0.58 | 0.80 | 1.22 |
| 1.9 | 0.64 | 0.94 | 1.55 |
| 3.1 | 0.74 | 1.18 | 2.07 |
| 5.0 | 0.88 | 1.51 | 2.89 |
| 7.5 | 0.98 | 1.94 | 3.90 |
| 10.0 | 1.04 | 2.40 | 5.03 |
| 12.5 | 1.12 | 2.83 | 6.15 |
| 15.0 | 1.19 | 3.10 | 7.29 |
| 17.5 | 1.32 | 3.60 | 8.62 |
| 20.0 | 1.40 | 4.17 | 9.71 |

The mean squared displacement of Pb, in Å²:

| Time (ps) | 2140 K | 2450 K | 2750 K |
| --- | --- | --- | --- |
| 0.1 | 0.22 | 0.25 | 0.29 |
| 0.2 | 0.65 | 0.76 | 0.91 |
| 0.3 | 1.06 | 1.24 | 1.55 |
| 0.4 | 1.34 | 1.60 | 2.08 |
| 0.7 | 1.70 | 2.11 | 3.08 |
| 1.2 | 2.02 | 2.61 | 4.10 |
| 1.9 | 2.43 | 3.28 | 5.42 |
| 3.1 | 2.91 | 4.39 | 7.37 |
| 5.0 | 3.57 | 5.99 | 10.26 |
| 7.5 | 4.24 | 8.30 | 13.18 |
| 10.0 | 4.87 | 10.18 | 16.12 |
| 12.5 | 5.76 | 12.15 | 18.64 |
| 15.0 | 6.31 | 14.03 | 20.91 |
| 17.5 | 6.66 | 15.48 | 23.17 |
| 20.0 | 7.19 | 17.75 | 24.78 |

D is a sixth of the slope between a tenth and four tenths of the run, with an error from resampling the atoms. The table has it in 10⁻⁵ cm²/s, which is a tenth of an Å²/ps.

| Element | 2140 K | 2450 K | 2750 K |
| --- | --- | --- | --- |
| O | 0.30 ± 0.09 | 0.55 ± 0.11 | 1.03 ± 0.17 |
| Si | under 0.06 ± 0.01 | under 0.10 ± 0.02 | under 0.24 ± 0.04 |
| Sn | under 0.06 ± 0.02 | 0.29 ± 0.05 | 0.77 ± 0.19 |
| Pb | 0.41 ± 0.08 | 1.27 ± 0.31 | 1.63 ± 0.31 |

At 2140, 2450 and 2750 K some element had moved under 2 Å by the end of that stretch. The melt is then too thick, or too near a glass, for a viscosity from a run this short, and the small values of D are upper limits.

No ionic conductivity is given for a run that isn't fluid, or in which 3% of the anions or more are bonded to one another.

## Viscosity

The viscosity is V/kT times the integral of a shear stress's correlation with itself. Five independent shear stresses were followed, each in two halves of the run, and the error is the standard error of those ten. The table has the integral in mPa s against its upper limit.

| Limit (ps) | 2140 K | 2450 K | 2750 K |
| --- | --- | --- | --- |
| 0.2 | 6.47 ± 1.83 | 5.28 ± 1.06 | 3.34 ± 0.22 |
| 0.4 | 11.37 ± 3.65 | 8.90 ± 2.14 | 4.98 ± 0.40 |
| 0.6 | 15.99 ± 5.54 | 12.54 ± 3.16 | 6.41 ± 0.58 |
| 0.8 | 20.57 ± 7.38 | 16.13 ± 4.22 | 7.69 ± 0.69 |
| 1.0 | 24.97 ± 9.26 | 19.69 ± 5.27 | 8.81 ± 0.87 |
| 1.2 | 29.40 ± 11.18 | 23.17 ± 6.34 | 9.70 ± 1.09 |
| 1.4 | 33.67 ± 13.02 | 26.60 ± 7.43 | 10.50 ± 1.35 |
| 1.6 | 38.00 ± 14.92 | 29.82 ± 8.52 | 11.26 ± 1.60 |
| 1.8 | 42.32 ± 16.80 | 33.02 ± 9.61 | 12.03 ± 1.86 |
| 2.0 | 46.49 ± 18.70 | 36.19 ± 10.74 | 12.75 ± 2.14 |
| 2.2 | 50.78 ± 20.58 | 39.28 ± 11.89 | 13.55 ± 2.36 |
| 2.4 | 55.02 ± 22.45 | 42.39 ± 13.06 | 14.17 ± 2.59 |
| 2.6 | 59.17 ± 24.38 | 45.52 ± 14.23 | 14.72 ± 2.85 |
| 2.8 | 63.44 ± 26.31 | 48.74 ± 15.41 | 15.31 ± 3.03 |
| 3.0 | 67.62 ± 28.25 | 51.92 ± 16.54 | 15.90 ± 3.22 |
| 3.2 | 71.73 ± 30.14 | 55.02 ± 17.63 | 16.55 ± 3.48 |
| 3.4 | 75.93 ± 31.96 | 58.07 ± 18.77 | 17.15 ± 3.70 |
| 3.6 | 80.22 ± 33.86 | 61.14 ± 19.91 | 17.63 ± 3.92 |
| 3.8 | 84.39 ± 35.69 | 64.34 ± 21.08 | 18.15 ± 4.12 |
| 4.0 | 88.48 ± 37.60 | 67.55 ± 22.28 | 18.56 ± 4.30 |

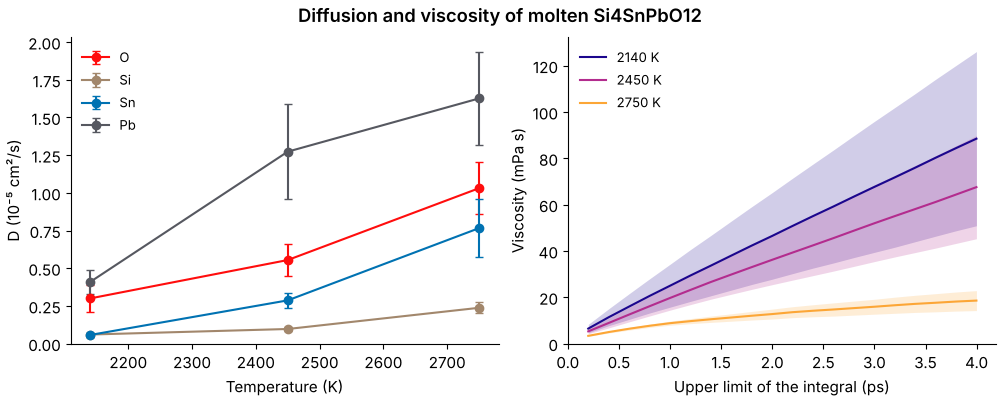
Each element's diffusion coefficient in molten Si4SnPbO12 against temperature (left), and the Green–Kubo integral of its shear stress with its standard error (right). Its noise grows with the limit, so a viscosity is read from the first stretch that rises by under 15%, if there is one, and leaves out any later drift.

Noise grows with the limit, so the value taken is the mean over the first stretch, from 0.6, 1, 1.4 or 2 ps to twice that, in which the integral rises by under 15%. Half that stretch's change is added to its error in quadrature. Failing such a stretch the last is used, and gives only a lower limit if the rise is larger than the error. At 2140 K it is not resolved. At 2450 K it is not resolved. At 2750 K it is not resolved.
